# The orderings of TiSi3PbSe9 on framework F2

The nominal charges in TiSi3PbSe9 are Ti +4, Si +4, Pb +2 and Se -2. This lists ways in which its elements can be arranged on one framework, each relaxed, atoms and cell together. These energies come from a learned interatomic potential, not from DFT, and are for static structures at zero pressure.

Framework F2 was taken from state S10. In its cell of 56 atoms, Si and Ti share sites, which gives 1820 arrangements. With the shared sites taken as alike it has space group P1, and 1 symmetry operations map the cell on itself. Symmetry leaves 1820 distinct ones, and all were relaxed. In 562 the atoms left the framework as they relaxed.

The mean cell, in Å and degrees: a 6.082, b 14.766, c 16.749, α 83.5, β 88.8, γ 85.0
Its other atoms, in fractional coordinates:
Pb 0.988 0.985 0.674
Pb 0.790 0.487 0.286
Pb 0.146 0.518 0.712
Pb 0.000 0.014 0.336
Se 0.941 0.619 0.520
Se 0.859 0.861 0.477
Se 0.892 0.770 0.686
Se 0.809 0.828 0.070
Se 0.407 0.676 0.603
Se 0.288 0.905 0.962
Se 0.937 0.707 0.903
Se 0.779 0.966 0.855
Se 0.916 0.699 0.305
Se 0.384 0.794 0.785
Se 0.404 0.797 0.397
Se 0.393 0.726 0.196
Se 0.575 0.530 0.790
Se 0.348 0.920 0.573
Se 0.475 0.563 0.400
Se 0.960 0.566 0.109
Se 0.670 0.953 0.251
Se 0.453 0.633 0.006
Se 0.123 0.143 0.539
Se 0.049 0.380 0.477
Se 0.068 0.308 0.697
Se 0.043 0.301 0.103
Se 0.596 0.205 0.608
Se 0.529 0.372 0.998
Se 0.170 0.178 0.936
Se 0.022 0.437 0.893
Se 0.104 0.220 0.322
Se 0.597 0.272 0.810
Se 0.585 0.326 0.398
Se 0.598 0.215 0.214
Se 0.305 0.055 0.757
Se 0.516 0.440 0.600
Se 0.629 0.087 0.429
Se 0.188 0.036 0.151
Se 0.408 0.466 0.208
Se 0.686 0.096 0.038
The shared sites:
1 0.721 0.695 0.428
2 0.954 0.851 0.942
3 0.076 0.765 0.556
4 0.783 0.686 0.029
5 0.426 0.929 0.834
6 0.318 0.600 0.134
7 0.289 0.685 0.326
8 0.524 0.803 0.652
9 0.918 0.233 0.452
10 0.197 0.319 0.978
11 0.266 0.309 0.572
12 0.013 0.156 0.063
13 0.666 0.401 0.869
14 0.545 0.075 0.169
15 0.475 0.202 0.344
16 0.693 0.319 0.679

Each line gives the elements on the shared sites in that order, the space group before relaxing if it isn't P1, the number of arrangements that symmetry makes the same as this one, the relaxed volume in Å³/atom, and the energy in meV per atom above the lowest state of TiSi3PbSe9 that the search found. These are the 100 lowest of the 1820, in no order.

Si Si Si Si Si Si Si Si Ti Si Ti Si Ti Si Ti Si, ×1, 26.42, +30.2
Si Ti Si Si Si Si Si Si Ti Si Ti Si Si Si Ti Si, ×1, 26.30, +27.4
Si Si Ti Si Si Si Si Si Ti Si Ti Ti Si Si Si Si, ×1, 26.17, +26.0
Ti Si Ti Si Si Si Ti Si Si Si Si Si Si Si Si Ti, ×1, 26.37, +29.9
Ti Si Si Si Si Si Si Si Ti Si Ti Si Si Ti Si Si, ×1, 26.17, +24.6
Si Si Si Ti Si Si Si Si Ti Si Ti Si Si Si Si Ti, ×1, 26.55, +28.6
Ti Si Si Si Si Si Si Si Ti Si Ti Si Si Si Ti Si, ×1, 25.96, +10.5
Ti Si Si Si Si Si Si Si Si Ti Ti Si Si Si Si Ti, ×1, 26.04, +24.5, left the framework
Si Si Si Si Si Si Si Si Ti Ti Ti Si Si Si Ti Si, ×1, 26.37, +27.4
Ti Si Si Si Si Si Si Ti Ti Si Ti Si Si Si Si Si, ×1, 26.04, +13.0
Ti Si Ti Si Ti Si Si Ti Si Si Si Si Si Si Si Si, ×1, 26.53, +24.2
Ti Si Ti Si Si Si Si Ti Si Ti Si Si Si Si Si Si, ×1, 26.30, +27.0
Si Si Ti Si Si Si Si Si Ti Si Ti Si Si Si Ti Si, ×1, 25.98, +19.7
Si Si Si Si Ti Si Si Si Ti Si Ti Si Si Si Ti Si, ×1, 26.45, +28.2
Ti Si Si Si Si Si Ti Si Si Si Ti Si Si Ti Si Si, ×1, 26.68, +30.1
Ti Si Ti Si Si Si Si Si Ti Si Si Si Si Si Si Ti, ×1, 26.12, +14.1
Ti Si Si Si Ti Si Si Si Si Si Ti Si Si Si Si Ti, ×1, 26.69, +30.1
Ti Si Ti Si Si Si Si Si Si Si Ti Si Si Si Si Ti, ×1, 26.00, +12.6
Si Si Ti Si Si Si Si Ti Ti Si Ti Si Si Si Si Si, ×1, 26.30, +26.9
Ti Si Ti Si Si Si Si Si Si Ti Si Si Si Ti Si Si, ×1, 26.42, +27.6, left the framework
Ti Si Si Si Si Si Si Si Ti Si Ti Ti Si Si Si Si, ×1, 26.10, +22.5
Si Si Ti Si Si Si Si Si Ti Si Ti Si Si Ti Si Si, ×1, 26.15, +25.2
Si Si Ti Si Si Si Si Si Ti Si Si Si Ti Si Si Ti, ×1, 26.05, +29.0, left the framework
Si Si Si Si Si Si Ti Si Ti Si Ti Si Si Si Si Ti, ×1, 26.54, +29.9
Ti Si Ti Si Si Si Si Ti Si Si Si Si Ti Si Si Si, ×1, 26.76, +29.3
Ti Si Si Si Si Si Ti Ti Si Si Ti Si Si Si Si Si, ×1, 26.57, +22.2
Ti Ti Ti Si Si Si Si Ti Si Si Si Si Si Si Si Si, ×1, 26.34, +26.6
Ti Si Ti Si Si Si Si Si Si Ti Si Si Si Si Si Ti, ×1, 26.24, +25.8, left the framework
Ti Si Ti Si Si Si Si Si Si Si Ti Si Si Si Ti Si, ×1, 26.03, +13.0
Ti Si Ti Si Si Si Ti Si Si Si Si Ti Si Si Si Si, ×1, 26.39, +28.0, left the framework
Ti Si Ti Si Si Si Si Si Ti Si Si Si Si Si Ti Si, ×1, 26.31, +26.9
Ti Si Ti Si Si Si Si Ti Ti Si Si Si Si Si Si Si, ×1, 25.93, +18.8
Si Si Si Si Si Si Si Si Si Ti Ti Ti Ti Si Si Si, ×1, 26.75, +28.9, left the framework
Ti Si Ti Si Si Si Si Ti Si Si Ti Si Si Si Si Si, ×1, 25.96, +10.5
Si Si Ti Si Si Si Si Si Ti Si Ti Si Si Si Si Ti, ×1, 26.22, +19.0
Si Si Si Si Si Si Ti Si Ti Si Ti Si Si Si Ti Si, ×1, 26.40, +25.3
Ti Si Ti Ti Si Si Si Ti Si Si Si Si Si Si Si Si, ×1, 26.34, +27.4
Ti Si Ti Si Si Si Si Si Si Si Ti Si Si Ti Si Si, ×1, 26.33, +21.3
Ti Si Ti Si Si Si Si Si Ti Si Si Si Si Ti Si Si, ×1, 26.18, +27.3
Ti Si Si Si Si Si Ti Si Si Si Ti Si Si Si Si Ti, ×1, 26.26, +20.4
Ti Si Si Si Si Si Si Si Si Ti Ti Si Si Ti Si Si, ×1, 26.47, +29.0, left the framework
Ti Si Ti Si Si Si Si Si Ti Si Si Ti Si Si Si Si, ×1, 26.22, +25.7
Si Si Si Ti Si Si Si Si Ti Si Ti Si Si Si Ti Si, ×1, 26.29, +27.0
Ti Si Ti Si Si Si Si Si Si Si Ti Ti Si Si Si Si, ×1, 26.11, +23.1
Ti Si Ti Si Si Si Ti Ti Si Si Si Si Si Si Si Si, ×1, 26.55, +20.0
Si Ti Si Si Si Si Si Si Ti Si Ti Si Si Si Si Ti, ×1, 26.54, +29.2
Si Si Ti Si Si Si Ti Si Ti Si Si Si Si Si Si Ti, ×1, 26.61, +26.7
Si Si Ti Si Si Si Ti Si Si Si Ti Si Si Si Si Ti, ×1, 26.20, +30.0
Ti Si Si Ti Si Si Si Si Si Si Ti Si Si Si Si Ti, ×1, 26.33, +29.3
Si Si Si Si Si Si Si Si Ti Ti Ti Si Si Si Si Ti, ×1, 26.47, +28.0
Ti Si Si Si Si Si Si Ti Si Ti Ti Si Si Si Si Si, ×1, 26.38, +30.1
Ti Si Si Si Si Si Si Si Ti Si Ti Si Si Si Si Ti, ×1, 26.16, +16.3
Si Si Si Si Si Ti Si Si Ti Si Ti Si Si Si Ti Si, ×1, 26.76, +29.4
Ti Si Ti Si Si Si Ti Si Si Si Si Si Si Ti Si Si, ×1, 26.58, +28.7, left the framework
Si Si Ti Si Si Si Si Si Ti Si Ti Si Ti Si Si Si, ×1, 26.22, +27.1
Ti Si Ti Ti Si Si Si Si Ti Si Si Si Si Si Si Si, ×1, 26.19, +26.0
Si Ti Ti Si Si Si Si Si Ti Si Ti Si Si Si Si Si, ×1, 26.22, +25.7
Ti Si Si Ti Ti Si Si Si Si Si Ti Si Si Si Si Si, ×1, 26.48, +29.0, left the framework
Si Si Si Si Si Si Si Si Ti Si Ti Ti Si Si Ti Si, ×1, 26.33, +26.7
Ti Si Ti Ti Si Si Si Si Si Si Ti Si Si Si Si Si, ×1, 26.18, +23.0
Ti Si Ti Si Si Si Si Ti Si Si Si Si Si Ti Si Si, ×1, 26.46, +28.2
Ti Si Si Si Si Si Ti Si Si Ti Ti Si Si Si Si Si, ×1, 26.32, +29.3
Ti Si Si Si Ti Si Si Si Ti Si Ti Si Si Si Si Si, ×1, 26.33, +21.3
Ti Si Ti Si Si Si Si Si Ti Si Ti Si Si Si Si Si, ×1, 25.91, +0.8
Si Si Si Ti Si Si Ti Si Ti Si Ti Si Si Si Si Si, ×1, 26.21, +25.8, left the framework
Ti Si Ti Si Si Ti Si Si Si Si Ti Si Si Si Si Si, ×1, 26.09, +23.7
Ti Si Ti Si Si Ti Si Si Ti Si Si Si Si Si Si Si, ×1, 26.21, +27.2
Si Si Ti Si Si Si Si Si Ti Ti Ti Si Si Si Si Si, ×1, 26.19, +26.1
Ti Si Ti Si Si Si Si Ti Si Si Si Si Si Si Ti Si, ×1, 26.46, +28.9
Ti Si Ti Ti Si Si Ti Si Si Si Si Si Si Si Si Si, ×1, 26.32, +27.0, left the framework
Si Si Ti Si Ti Si Si Si Ti Si Ti Si Si Si Si Si, ×1, 26.20, +27.4
Ti Ti Si Ti Si Ti Si Si Si Si Si Si Si Si Si Si, ×1, 26.73, +29.1, left the framework
Si Si Si Si Si Si Si Ti Ti Si Ti Si Si Si Ti Si, ×1, 26.48, +28.9
Ti Si Si Si Si Si Si Si Ti Ti Ti Si Si Si Si Si, ×1, 26.17, +23.1
Ti Si Ti Si Si Si Ti Si Ti Si Si Si Si Si Si Si, ×1, 25.87, +16.1, left the framework
Ti Ti Si Si Si Si Si Si Ti Si Ti Si Si Si Si Si, ×1, 26.11, +23.1
Ti Si Si Si Si Si Si Si Ti Si Ti Si Ti Si Si Si, ×1, 26.10, +23.7
Ti Si Ti Si Si Si Ti Si Si Si Ti Si Si Si Si Si, ×1, 26.17, +16.3
Ti Si Ti Si Si Si Si Ti Si Si Si Ti Si Si Si Si, ×1, 26.31, +27.5
Si Si Si Si Si Si Si Si Ti Si Ti Si Si Ti Ti Si, ×1, 26.53, +24.1
Ti Si Ti Si Ti Si Si Si Si Si Ti Si Si Si Si Si, ×1, 26.17, +24.6
Ti Si Ti Si Ti Si Si Si Ti Si Si Si Si Si Si Si, ×1, 26.14, +25.2
Ti Ti Ti Si Si Si Ti Si Si Si Si Si Si Si Si Si, ×1, 26.37, +27.6, left the framework
Ti Si Si Si Si Ti Si Si Ti Si Ti Si Si Si Si Si, ×1, 26.09, +25.4
Si Si Si Si Si Si Si Si Ti Si Ti Si Si Si Ti Ti, ×1, 26.39, +17.9
Ti Si Si Ti Si Si Si Si Ti Si Ti Si Si Si Si Si, ×1, 26.22, +19.7
Si Si Ti Si Si Si Ti Si Ti Si Ti Si Si Si Si Si, ×1, 26.03, +15.9
Ti Si Ti Si Si Si Ti Si Si Ti Si Si Si Si Si Si, ×1, 26.70, +29.8
Ti Si Ti Si Si Si Si Si Si Si Ti Si Ti Si Si Si, ×1, 26.09, +25.5
Ti Ti Ti Si Si Si Si Si Si Si Ti Si Si Si Si Si, ×1, 26.10, +22.5
Si Si Si Ti Ti Si Si Si Ti Si Ti Si Si Si Si Si, ×1, 26.41, +27.6, left the framework
Ti Ti Ti Si Si Si Si Si Ti Si Si Si Si Si Si Si, ×1, 26.16, +26.0
Ti Si Si Si Si Si Ti Si Ti Si Ti Si Si Si Si Si, ×1, 26.00, +12.6
Si Si Ti Ti Si Si Si Si Ti Si Ti Si Si Si Si Si, ×1, 26.17, +25.0
Ti Si Ti Si Si Si Si Si Ti Si Si Si Ti Si Si Si, ×1, 26.22, +27.4
Ti Si Ti Si Si Si Si Ti Si Si Si Si Si Si Si Ti, ×1, 26.41, +25.3
Ti Si Si Ti Si Si Ti Si Si Si Ti Si Si Si Si Si, ×1, 26.05, +24.4, left the framework
Si Si Ti Si Si Ti Si Si Ti Si Ti Si Si Si Si Si, ×1, 26.22, +27.4
Ti Si Ti Si Si Si Si Si Ti Ti Si Si Si Si Si Si, ×1, 26.17, +25.0
Ti Si Ti Si Si Si Si Si Si Ti Ti Si Si Si Si Si, ×1, 26.21, +19.7

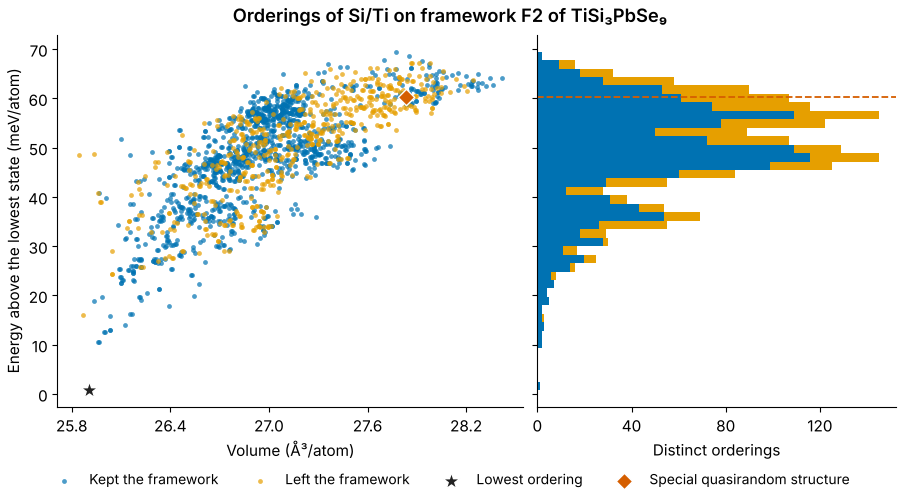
The 1,820 distinct orderings of Si/Ti in the 56-atom cell of framework F2 lie from +0.8 to +69.5 meV/atom once relaxed. The special quasirandom structure lies at +60.4. The mean over all arrangements is +49.1. In 562 the atoms left the framework.
